# Compression and biaxial strain: TiRe6Si2O18, polymorph S1

The nominal charges in TiRe6Si2O18 are Ti +4, Re +4, Si +4 and O -2.

## Compression and biaxial strain of TiRe6Si2O18, polymorph S1

The elastic constants hold for small strains. These calculations go further, to see how the crystal stiffens under pressure, which of its bonds give way, and what it would cost to hold it to a substrate. They also follow its gap.

### The set-up

The settings and the unstrained structure are those of the elastic constants: VASP with plane waves up to 600 eV and r²SCAN+rVV10, in a cell of 27 atoms with a 5×5×2 k-mesh. There is no spin polarisation or spin–orbit coupling. Normal stresses first have the finite basis's offset taken off, which the strained cells put at 0.624 GPa, with tension positive, times the unstrained volume over the cell's own. The unstrained cell keeps a stress of 0.003 0.003 -0.012 0.000 0.000 0.000 GPa, with tension positive and in the order xx, yy, zz, yz, xz, xy. All pressures, stresses and energies here are counted from the unstrained cell's. A gap is the least over the k-mesh and the two k-points at which an earlier k-mesh had its band edges, so an edge that moved elsewhere, or to another k-point that was equivalent before the strain, would be missed. The k-points are in the calculated cell's reciprocal vectors. A relaxation starts from a guess in the open learned potential PET-OMat, as far as that stays near the start, and DFT takes it to forces under 10 meV/Å, or 20 after eight points. One that doesn't get there may end by repeating its best geometry. For each point the listings have VASP's last cycle, its energy in eV and its stress, and then the largest force. The stress is in kbar, in the order xx, yy, zz, xy, yz, zx, and is positive in compression, so a tenth of the mean of the first three is a pressure in GPa. The unstrained cell's last point was:

```
DAV:  14    -0.516737678386E+03    0.13824E-08   -0.11368E-08  1484   0.830E-04
   1 F= -.51673768E+03 E0= -.51673768E+03  d E =-.524989E-07
  in kB      -6.26306    -6.26306    -6.11912    -0.00000     0.00000     0.00000
```

The levels, in eV, are:

```
on the mesh  k = 0.0000 0.0000 0.5000  highest filled 9.3772  lowest empty 9.5651
at an edge   k = 0.0000 0.0000 0.5000  highest filled 9.3772  lowest empty 9.5656
```

The gap is 9.5651 − 9.3772 = 0.1879 eV.

### Under pressure

At each pressure the cell and the atoms relax to the least enthalpy, E + PV. The cell keeps its atoms and whatever symmetry it has, so a transition that needs a larger or less symmetric one would not show. Space groups are those found within 0.01 Å.

At a target of -3.00 GPa the points were:

```
point 1
DAV:  35    -0.516716515424E+03    0.58109E-06   -0.19591E-06  1970   0.114E-02
   1 F= -.51671652E+03 E0= -.51671652E+03  d E =-.844974E-07
  in kB     -35.09870   -35.09870   -34.19758    -0.00000     0.00000     0.00000
  largest force 11.4 meV/Å
point 2
DAV:   9    -0.516714938562E+03   -0.16251E-06   -0.89106E-07  1632   0.101E-02
   1 F= -.51671494E+03 E0= -.51671494E+03  d E =-.660547E-07
  in kB     -36.06838   -36.06838   -36.01964    -0.00000     0.00000     0.00000
  largest force 4.3 meV/Å
```

The last point's cell, positions and forces are:

```
  volume of cell :      259.39
      direct lattice vectors                 reciprocal lattice vectors
     4.630956021  0.000000029  0.000000000     0.215938133  0.124671941 -0.000000000
    -2.315478036  4.010525544  0.000000000    -0.000000002  0.249343879  0.000000000
     0.000000000  0.000000000 13.966225154     0.000000000 -0.000000000  0.071601309

 POSITION                                       TOTAL-FORCE (eV/Angst)
 -----------------------------------------------------------------------------------
      0.75678      1.31078      1.21605        -0.000059     -0.000103      0.000831
     -1.60318      2.77679     10.27784        -0.000364      0.000630     -0.001001
      3.19280      0.00000      5.75931        -0.000370     -0.000000      0.001926
      1.59640      2.76504      8.20692        -0.000185     -0.000320     -0.001926
      1.60318      2.77679      3.68839         0.000364      0.000630      0.001001
      1.55870      2.69974     12.75018         0.000059      0.000103     -0.000831
      0.71230      1.23373     10.27784        -0.000364     -0.000630     -0.001001
      0.71908      1.24548      5.75931         0.000185      0.000320      0.001926
      1.51356      0.00000     12.75018        -0.000119     -0.000000     -0.000831
      1.43816      0.00000      8.20692         0.000370      0.000000     -0.001926
      1.42459      0.00000      3.68839        -0.000728     -0.000000      0.001001
     -1.59640      2.76504      5.75931         0.000185     -0.000320      0.001926
     -1.55870      2.69974      1.21605        -0.000059      0.000103      0.000831
      3.20636      0.00000     10.27784         0.000728      0.000000     -0.001001
      3.11740      0.00000      1.21605         0.000119      0.000000      0.000831
     -0.71908      1.24548      8.20692        -0.000185      0.000320     -0.001926
     -0.75678      1.31078     12.75018         0.000059     -0.000103     -0.000831
     -0.71230      1.23373      3.68839         0.000364     -0.000630      0.001001
      0.00000      0.00000      4.72751        -0.000000      0.000000     -0.004335
      0.00000      0.00000      9.23872        -0.000000      0.000000      0.004335
      0.00000      0.00000      0.00000        -0.000000      0.000000      0.000000
      2.31548      1.33684      6.98311        -0.000000      0.000000      0.000000
      2.31548      1.33684     11.49621        -0.000000      0.000000     -0.002042
      2.31548      1.33684      2.47002        -0.000000      0.000000      0.002042
     -0.00000      2.67368     11.49621        -0.000000      0.000000     -0.002042
     -0.00000      2.67368      6.98311        -0.000000      0.000000      0.000000
     -0.00000      2.67368      2.47002        -0.000000      0.000000      0.002042
 -----------------------------------------------------------------------------------
    total drift:                                0.000000     -0.000000     -0.000000
```

The levels, in eV, are:

```
on the mesh  k = 0.0000 0.0000 0.5000  highest filled 9.2344  lowest empty 9.4201
at an edge   k = 0.0000 0.0000 0.5000  highest filled 9.2344  lowest empty 9.4198
```

The gap is 9.4198 − 9.2344 = 0.1854 eV.

At a target of 3.00 GPa the points were:

```
point 1
DAV:  13    -0.516717510334E+03    0.12194E-05   -0.30788E-06  2440   0.235E-02
   1 F= -.51671751E+03 E0= -.51671751E+03  d E =-.362145E-07
  in kB      22.31934    22.31934    21.67609    -0.00000     0.00000    -0.00000
  largest force 12.1 meV/Å
point 2
DAV:   7    -0.516715732776E+03   -0.81284E-06   -0.23701E-06  1920   0.133E-02
   1 F= -.51671573E+03 E0= -.51671573E+03  d E =-.389156E-07
  in kB      23.41158    23.41158    23.72978    -0.00000     0.00000     0.00000
  largest force 2.5 meV/Å
```

The last point's cell, positions and forces are:

```
  volume of cell :      254.58
      direct lattice vectors                 reciprocal lattice vectors
     4.602836317 -0.000000000  0.000000000     0.217257345  0.125433587 -0.000000000
    -2.301418159  3.986173180  0.000000000     0.000000000  0.250867174 -0.000000000
     0.000000000  0.000000000 13.875536135    -0.000000000 -0.000000000  0.072069287

 POSITION                                       TOTAL-FORCE (eV/Angst)
 -----------------------------------------------------------------------------------
      0.75360      1.30527      1.19870         0.000937      0.001623      0.001073
     -1.59278      2.75878     10.20738         0.000029     -0.000050      0.001395
      3.17218     -0.00000      5.71640        -0.000646      0.000000     -0.000735
      1.58609      2.74719      8.15913        -0.000323     -0.000560      0.000735
      1.59278      2.75878      3.66816        -0.000029     -0.000050     -0.001395
      1.54782      2.68090     12.67683        -0.000937     -0.001623     -0.001073
      0.70863      1.22739     10.20738         0.000029      0.000050      0.001395
      0.71533      1.23898      5.71640         0.000323      0.000560     -0.000735
      1.50720     -0.00000     12.67683         0.001874     -0.000000     -0.001073
      1.43066     -0.00000      8.15913         0.000646     -0.000000      0.000735
      1.41727     -0.00000      3.66816         0.000058      0.000000     -0.001395
     -1.58609      2.74719      5.71640         0.000323     -0.000560     -0.000735
     -1.54782      2.68090      1.19870         0.000937     -0.001623      0.001073
      3.18557     -0.00000     10.20738        -0.000058      0.000000      0.001395
      3.09564     -0.00000      1.19870        -0.001874      0.000000      0.001073
     -0.71533      1.23898      8.15913        -0.000323      0.000560      0.000735
     -0.75360      1.30527     12.67683        -0.000937      0.001623     -0.001073
     -0.70863      1.22739      3.66816        -0.000029      0.000050     -0.001395
      0.00000      0.00000      4.69603         0.000000      0.000000      0.001805
      0.00000      0.00000      9.17950         0.000000      0.000000     -0.001805
      0.00000      0.00000      0.00000         0.000000      0.000000     -0.000000
      2.30142      1.32872      6.93777         0.000000      0.000000     -0.000000
      2.30142      1.32872     11.42374         0.000000      0.000000      0.002529
      2.30142      1.32872      2.45179         0.000000      0.000000     -0.002529
      0.00000      2.65745     11.42374         0.000000      0.000000      0.002529
      0.00000      2.65745      6.93777         0.000000      0.000000     -0.000000
      0.00000      2.65745      2.45179         0.000000      0.000000     -0.002529
 -----------------------------------------------------------------------------------
    total drift:                                0.000000     -0.000000     -0.000000
```

The levels, in eV, are:

```
on the mesh  k = 0.0000 0.0000 0.5000  highest filled 9.5157  lowest empty 9.7065
at an edge   k = 0.0000 0.0000 0.5000  highest filled 9.5156  lowest empty 9.7066
```

The gap is 9.7065 − 9.5157 = 0.1908 eV.

At a target of 7.00 GPa the points were:

```
point 1
DAV:  11    -0.516634592959E+03   -0.21187E-06   -0.20374E-06  2256   0.228E-02
   1 F= -.51663459E+03 E0= -.51663459E+03  d E =-.252968E-07
  in kB      60.17783    60.17783    58.48870     0.00000    -0.00000     0.00000
  largest force 29.2 meV/Å
point 2
DAV:   7    -0.516624214323E+03   -0.97894E-07   -0.24602E-06  2130   0.180E-02
   1 F= -.51662421E+03 E0= -.51662421E+03  d E =-.360974E-07
  in kB      63.23695    63.23695    63.99066     0.00000     0.00000    -0.00000
  largest force 6.9 meV/Å
```

The last point's cell, positions and forces are:

```
  volume of cell :      251.63
      direct lattice vectors                 reciprocal lattice vectors
     4.585340885  0.000000000  0.000000000     0.218086294  0.125912181 -0.000000000
    -2.292670442  3.971021691  0.000000000    -0.000000000  0.251824361  0.000000000
     0.000000000  0.000000000 13.819500854     0.000000000 -0.000000000  0.072361514

 POSITION                                       TOTAL-FORCE (eV/Angst)
 -----------------------------------------------------------------------------------
      0.75171      1.30199      1.18808         0.000039      0.000067      0.001248
     -1.58625      2.74746     10.16374        -0.000627      0.001086      0.002549
      3.15927      0.00000      5.68992         0.000243      0.000000     -0.002575
      1.57963      2.73601      8.12958         0.000121      0.000210      0.002575
      1.58625      2.74746      3.65576         0.000627      0.001086     -0.002549
      1.54097      2.66903     12.63142        -0.000039     -0.000067     -0.001248
      0.70642      1.22356     10.16374        -0.000627     -0.001086      0.002549
      0.71304      1.23502      5.68992        -0.000121     -0.000210     -0.002575
      1.50341      0.00000     12.63142         0.000078      0.000000     -0.001248
      1.42607      0.00000      8.12958        -0.000243     -0.000000      0.002575
      1.41285      0.00000      3.65576        -0.001254     -0.000000     -0.002549
     -1.57963      2.73601      5.68992        -0.000121      0.000210     -0.002575
     -1.54097      2.66903      1.18808         0.000039     -0.000067      0.001248
      3.17249      0.00000     10.16374         0.001254      0.000000      0.002549
      3.08193      0.00000      1.18808        -0.000078     -0.000000      0.001248
     -0.71304      1.23502      8.12958         0.000121     -0.000210      0.002575
     -0.75171      1.30199     12.63142        -0.000039      0.000067     -0.001248
     -0.70642      1.22356      3.65576         0.000627     -0.001086     -0.002549
      0.00000      0.00000      4.67662         0.000000      0.000000      0.006872
      0.00000      0.00000      9.14288         0.000000      0.000000     -0.006872
      0.00000      0.00000      0.00000         0.000000      0.000000     -0.000000
      2.29267      1.32367      6.90975         0.000000     -0.000000     -0.000000
      2.29267      1.32367     11.37889         0.000000      0.000000      0.000167
      2.29267      1.32367      2.44061         0.000000     -0.000000     -0.000167
      0.00000      2.64735     11.37889        -0.000000     -0.000000      0.000167
      0.00000      2.64735      6.90975        -0.000000      0.000000      0.000000
      0.00000      2.64735      2.44061         0.000000      0.000000     -0.000167
 -----------------------------------------------------------------------------------
    total drift:                                0.000000     -0.000000     -0.000000
```

The levels, in eV, are:

```
on the mesh  k = 0.0000 0.0000 0.5000  highest filled 9.6941  lowest empty 9.8855
at an edge   k = 0.0000 0.0000 0.5000  highest filled 9.6940  lowest empty 9.8851
```

The gap is 9.8851 − 9.6941 = 0.1910 eV.

At a target of 10.00 GPa the points were:

```
point 1
DAV:  12    -0.516533192498E+03   -0.18966E-06   -0.13183E-06  2240   0.980E-03
   1 F= -.51653319E+03 E0= -.51653319E+03  d E =-.206267E-07
  in kB      88.90235    88.90235    86.38755     0.00000    -0.00000     0.00000
  largest force 41.1 meV/Å
point 2
DAV:  10    -0.516513995477E+03   -0.88933E-06   -0.11326E-06  1672   0.151E-02
   1 F= -.51651400E+03 E0= -.51651400E+03  d E =-.327439E-07
  in kB      93.19196    93.19196    93.84430     0.00000     0.00000     0.00000
  largest force 9.0 meV/Å
```

The last point's cell, positions and forces are:

```
  volume of cell :      249.53
      direct lattice vectors                 reciprocal lattice vectors
     4.572803352  0.000000000  0.000000000     0.218684234  0.126257402 -0.000000000
    -2.286401676  3.960163869  0.000000000    -0.000000000  0.252514803  0.000000000
     0.000000000  0.000000000 13.779371251     0.000000000 -0.000000000  0.072572252

 POSITION                                       TOTAL-FORCE (eV/Angst)
 -----------------------------------------------------------------------------------
      0.75041      1.29974      1.18033        -0.000368     -0.000638      0.000049
     -1.58161      2.73943     10.13279         0.000420     -0.000727      0.002412
      3.14993      0.00000      5.67080         0.000247     -0.000000     -0.002650
      1.57496      2.72792      8.10857         0.000124      0.000214      0.002650
      1.58161      2.73943      3.64659        -0.000420     -0.000727     -0.002412
      1.53600      2.66042     12.59904         0.000368      0.000638     -0.000049
      0.70479      1.22073     10.13279         0.000420      0.000727      0.002412
      0.71144      1.23225      5.67080        -0.000124     -0.000214     -0.002650
      1.50081      0.00000     12.59904        -0.000737     -0.000000     -0.000049
      1.42288      0.00000      8.10857        -0.000247     -0.000000      0.002650
      1.40958      0.00000      3.64659         0.000839      0.000000     -0.002412
     -1.57496      2.72792      5.67080        -0.000124      0.000214     -0.002650
     -1.53600      2.66042      1.18033        -0.000368      0.000638      0.000049
      3.16323      0.00000     10.13279        -0.000839     -0.000000      0.002412
      3.07199      0.00000      1.18033         0.000737      0.000000      0.000049
     -0.71144      1.23225      8.10857         0.000124     -0.000214      0.002650
     -0.75041      1.29974     12.59904         0.000368     -0.000638     -0.000049
     -0.70479      1.22073      3.64659        -0.000420      0.000727     -0.002412
      0.00000      0.00000      4.66259        -0.000000     -0.000000      0.009025
      0.00000      0.00000      9.11678        -0.000000     -0.000000     -0.009025
      0.00000      0.00000      0.00000        -0.000000     -0.000000      0.000000
      2.28640      1.32005      6.88969        -0.000000     -0.000000      0.000000
      2.28640      1.32005     11.34693        -0.000000     -0.000000     -0.002168
      2.28640      1.32005      2.43244        -0.000000     -0.000000      0.002168
      0.00000      2.64011     11.34693        -0.000000     -0.000000     -0.002168
      0.00000      2.64011      6.88969        -0.000000     -0.000000      0.000000
      0.00000      2.64011      2.43244        -0.000000     -0.000000      0.002168
 -----------------------------------------------------------------------------------
    total drift:                                0.000000     -0.000000     -0.000000
```

The levels, in eV, are:

```
on the mesh  k = 0.0000 0.0000 0.5000  highest filled 9.8230  lowest empty 10.0154
at an edge   k = 0.0000 0.0000 0.5000  highest filled 9.8229  lowest empty 10.0159
```

The gap is 10.0154 − 9.8230 = 0.1924 eV.

At a target of 20.00 GPa the points were:

```
point 1
DAV:  11    -0.515983042179E+03    0.11609E-05   -0.20176E-06  2436   0.158E-02
   1 F= -.51598304E+03 E0= -.51598304E+03  d E =-.200255E-07
  in kB     184.53355   184.53355   178.69374    -0.00000     0.00000    -0.00000
  largest force 84.6 meV/Å
point 2
DAV:  11    -0.515917605877E+03    0.61714E-06   -0.62921E-07  1672   0.750E-03
   1 F= -.51591761E+03 E0= -.51591761E+03  d E =-.379805E-07
  in kB     192.91253   192.91253   194.35803    -0.00000     0.00000     0.00000
  largest force 11.4 meV/Å
point 3
DAV:   5    -0.515915848730E+03   -0.81305E-06   -0.18064E-06  2170   0.159E-02
   1 F= -.51591585E+03 E0= -.51591585E+03  d E =-.288205E-07
  in kB     193.49120   193.49120   193.58990    -0.00000     0.00000    -0.00000
  largest force 6.4 meV/Å
```

The last point's cell, positions and forces are:

```
  volume of cell :      243.10
      direct lattice vectors                 reciprocal lattice vectors
     4.533306679 -0.000000000  0.000000000     0.220589532  0.127357426 -0.000000000
    -2.266653339  3.925958747  0.000000000     0.000000000  0.254714852 -0.000000000
     0.000000000  0.000000000 13.659183794    -0.000000000 -0.000000000  0.073210817

 POSITION                                       TOTAL-FORCE (eV/Angst)
 -----------------------------------------------------------------------------------
      0.74643      1.29286      1.15676        -0.000007     -0.000012     -0.000009
     -1.56687      2.71390     10.03989        -0.000367      0.000636     -0.001595
      3.12023     -0.00000      5.61326        -0.000222     -0.000000      0.002717
      1.56012      2.70220      8.04593        -0.000111     -0.000192     -0.002717
      1.56687      2.71390      3.61930         0.000367      0.000636      0.001595
      1.52022      2.63310     12.50243         0.000007      0.000012      0.000009
      0.69978      1.21206     10.03989        -0.000367     -0.000636     -0.001595
      0.70654      1.22376      5.61326         0.000111      0.000192      0.002717
      1.49287     -0.00000     12.50243        -0.000013     -0.000000      0.000009
      1.41307     -0.00000      8.04593         0.000222     -0.000000     -0.002717
      1.39956     -0.00000      3.61930        -0.000735      0.000000      0.001595
     -1.56012      2.70220      5.61326         0.000111     -0.000192      0.002717
     -1.52022      2.63310      1.15676        -0.000007      0.000012     -0.000009
      3.13374     -0.00000     10.03989         0.000735     -0.000000     -0.001595
      3.04044     -0.00000      1.15676         0.000013     -0.000000     -0.000009
     -0.70654      1.22376      8.04593        -0.000111      0.000192     -0.002717
     -0.74643      1.29286     12.50243         0.000007     -0.000012      0.000009
     -0.69978      1.21206      3.61930         0.000367     -0.000636      0.001595
      0.00000      0.00000      4.62103        -0.000000     -0.000000     -0.006385
      0.00000      0.00000      9.03816        -0.000000     -0.000000      0.006385
      0.00000      0.00000      0.00000        -0.000000     -0.000000      0.000000
      2.26665      1.30865      6.82959        -0.000000     -0.000000      0.000000
      2.26665      1.30865     11.25129        -0.000000      0.000000      0.001026
      2.26665      1.30865      2.40789        -0.000000     -0.000000     -0.001026
      0.00000      2.61731     11.25129        -0.000000     -0.000000      0.001026
      0.00000      2.61731      6.82959        -0.000000     -0.000000      0.000000
      0.00000      2.61731      2.40789         0.000000     -0.000000     -0.001026
 -----------------------------------------------------------------------------------
    total drift:                               -0.000000     -0.000000     -0.000000
```

The levels, in eV, are:

```
on the mesh  k = 0.0000 0.0000 0.5000  highest filled 10.2298  lowest empty 10.4234
at an edge   k = 0.0000 0.0000 0.5000  highest filled 10.2298  lowest empty 10.4235
```

The gap is 10.4234 − 10.2298 = 0.1936 eV.

Together, the points are:

| pressure (GPa) | volume (Å³/atom) | energy (meV/atom) | a, b, c (Å) | space group | gap (eV) | Re–O (Å) | Si–O (Å) | Ti–O (Å) |
| --- | --- | --- | --- | --- | --- | --- | --- | --- |
| -2.990 | 9.607 | 0.84 | 4.6310, 4.6310, 13.9662 | P-31m | 0.185 | 2.0102 | 1.7667 | 1.9416 |
| 0.000 | 9.516 | 0.00 | 4.6166, 4.6166, 13.9201 | P-31m | 0.188 | 2.0053 | 1.7601 | 1.9336 |
| 2.979 | 9.429 | 0.81 | 4.6028, 4.6028, 13.8755 | P-31m | 0.191 | 2.0007 | 1.7540 | 1.9258 |
| 6.983 | 9.320 | 4.20 | 4.5853, 4.5853, 13.8195 | P-31m | 0.191 | 1.9948 | 1.7462 | 1.9162 |
| 9.981 | 9.242 | 8.28 | 4.5728, 4.5728, 13.7794 | P-31m | 0.192 | 1.9905 | 1.7407 | 1.9094 |
| 20.009 | 9.004 | 30.44 | 4.5333, 4.5333, 13.6592 | P-31m | 0.194 | 1.9773 | 1.7239 | 1.8886 |

By 20.01 GPa the crystal's lengths have changed by -1.83% on average, and its mean bond lengths by -1.40% for Re–O, -2.06% for Si–O and -2.33% for Ti–O. The columns of bonds follow the same pairs of atoms at every pressure, those that at rest are within 1.2 times an atom's nearest distance and under 1 Å longer than the sum of the covalent radii, or else under 1.1 times that sum, counting only a cation's distances to anions.

The Birch–Murnaghan equation of third order is P = (3K/2)(x⁷ − x⁵)[1 + (3/4)(K′ − 4)(x² − 1)], with x = (V₀/V)^(1/3). With V₀ held at 9.516 Å³/atom, a fit to 6 points gives K = 320.2 ± 0.4 GPa and K′ = 4.40 ± 0.05, where the error bars are the standard errors of the fit. It returns the pressures -2.988 0.000 2.995 6.982 9.975 20.011 GPa, and misses none by more than 0.016. The same equation fitted to the energies, with V₀ free, gives V₀ = 9.516 Å³/atom, K = 316.3 GPa and K′ = 4.94. A single crystal under pressure has the same stress everywhere, so K should equal Reuss's bound from the elastic tensor, which is 320.9 GPa.

The parabola through the three points nearest to zero pressure gives the gap a slope of +0.9 ± 0.2 meV/GPa. Against the logarithm of the volume the slope, which is the gap's deformation potential, is -0.29 ± 0.07 eV. The error bar is the largest change as further points join the fit.

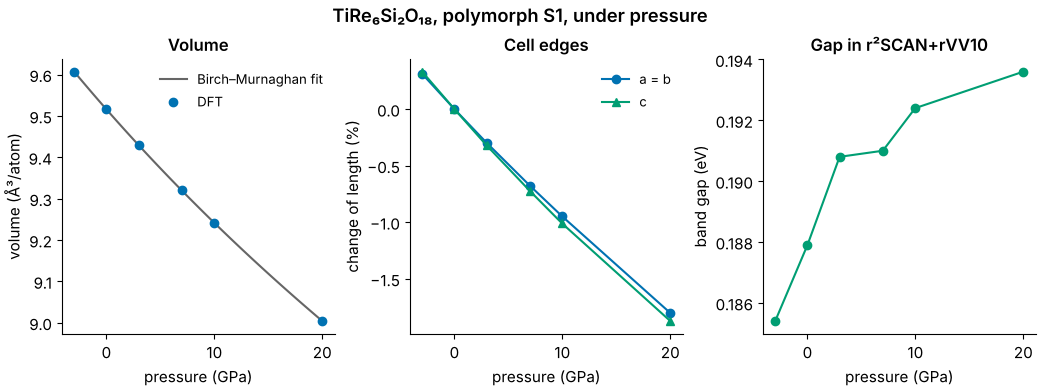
The volume of polymorph S1 against pressure (left), and the change in its cell's edges (middle) and its gap in DFT (right). That is the conventional P-31m cell of these runs, whose a, b and c at rest are 4.62, 4.62 and 13.92 Å. At 20.01 GPa the volume is 5.4% smaller than at rest.

### As a strained film

The (0 0 1) planes are the lattice's most widely spaced, with the normal (0.00, 0.00, 1.00), and are the one orientation tried for a film. That plane is stretched or squeezed equally in all directions, as a substrate would hold it, with a positive misfit for a stretch, while the atoms, the thickness and the tilt of the cell's third axis relax. The cell is bulk crystal, with no surface or interface.

At a misfit of -3.0% the points were:

```
point 1
DAV:  12    -0.515886118482E+03   -0.28335E-06   -0.12239E-06  2192   0.130E-02
   1 F= -.51588612E+03 E0= -.51588612E+03  d E =-.317904E-10
  in kB     157.42744   157.42744   -45.33835    -0.00000    -0.00000    -0.00000
  largest force 197.9 meV/Å
point 2
DAV:  11    -0.515905810737E+03    0.99559E-06   -0.64581E-07  1760   0.820E-03
   1 F= -.51590581E+03 E0= -.51590581E+03  d E =-.927230E-11
  in kB     175.39702   175.39702    -4.96946    -0.00000     0.00000    -0.00000
  largest force 79.2 meV/Å
point 3
DAV:   8    -0.515905869380E+03    0.10027E-05   -0.24179E-06  1896   0.123E-02
   1 F= -.51590587E+03 E0= -.51590587E+03  d E =-.107486E-09
  in kB     175.04347   175.04347    -5.63254    -0.00000     0.00000     0.00000
  largest force 57.8 meV/Å
point 4
DAV:   8    -0.515905970471E+03    0.17149E-06   -0.10053E-06  1634   0.131E-02
   1 F= -.51590597E+03 E0= -.51590597E+03  d E =-.362597E-10
  in kB     174.66953   174.66953    -6.38517    -0.00000    -0.00000     0.00000
  largest force 4.3 meV/Å
```

The last point's cell, positions and forces are:

```
  volume of cell :      248.24
      direct lattice vectors                 reciprocal lattice vectors
     4.478069100 -0.000000029  0.000000000     0.223310534  0.128928395 -0.000000000
    -2.239034525  3.878121615  0.000000000     0.000000002  0.257856793 -0.000000000
     0.000000000  0.000000000 14.294344395    -0.000000000 -0.000000000  0.069957738

 POSITION                                       TOTAL-FORCE (eV/Angst)
 -----------------------------------------------------------------------------------
      0.73279      1.26923      1.24278         0.000307      0.000532      0.000320
     -1.54246      2.67163     10.50142        -0.000761      0.001318      0.003994
      3.07591     -0.00000      5.88510        -0.001123      0.000000     -0.001899
      1.53795      2.66382      8.40925        -0.000562     -0.000973      0.001899
      1.54246      2.67163      3.79293         0.000761      0.001318     -0.003994
      1.50624      2.60889     13.05157        -0.000307     -0.000532     -0.000320
      0.69657      1.20650     10.50142        -0.000761     -0.001318      0.003994
      0.70108      1.21431      5.88510         0.000562      0.000973     -0.001899
      1.46558     -0.00000     13.05157         0.000614     -0.000000     -0.000320
      1.40216     -0.00000      8.40925         0.001123     -0.000000      0.001899
      1.39314     -0.00000      3.79293        -0.001522      0.000000     -0.003994
     -1.53795      2.66382      5.88510         0.000562     -0.000973     -0.001899
     -1.50624      2.60889      1.24278         0.000307     -0.000532      0.000320
      3.08493     -0.00000     10.50142         0.001522     -0.000000      0.003994
      3.01249     -0.00000      1.24278        -0.000614      0.000000      0.000320
     -0.70108      1.21431      8.40925        -0.000562      0.000973      0.001899
     -0.73279      1.26923     13.05157        -0.000307      0.000532     -0.000320
     -0.69657      1.20650      3.79293         0.000761     -0.001318     -0.003994
      0.00000      0.00000      4.84152        -0.000000     -0.000000     -0.001986
      0.00000      0.00000      9.45282        -0.000000     -0.000000      0.001986
      0.00000      0.00000      0.00000        -0.000000     -0.000000      0.000000
      2.23903      1.29271      7.14717        -0.000000      0.000000      0.000000
      2.23903      1.29271     11.76331        -0.000000     -0.000000     -0.001108
      2.23903      1.29271      2.53104        -0.000000     -0.000000      0.001108
      0.00000      2.58541     11.76331        -0.000000      0.000000     -0.001108
      0.00000      2.58541      7.14717        -0.000000     -0.000000      0.000000
      0.00000      2.58541      2.53104        -0.000000      0.000000      0.001108
 -----------------------------------------------------------------------------------
    total drift:                                0.000000     -0.000000     -0.000000
```

The levels, in eV, are:

```
on the mesh  k = 0.0000 0.0000 0.5000  highest filled 9.6422  lowest empty 9.8903
at an edge   k = 0.0000 0.0000 0.5000  highest filled 9.6420  lowest empty 9.8909
```

The gap is 9.8903 − 9.6422 = 0.2481 eV.

At a misfit of -1.5% the points were:

```
point 1
DAV:  13    -0.516533661421E+03   -0.25433E-06   -0.22284E-06  2520   0.107E-02
   1 F= -.51653366E+03 E0= -.51653366E+03  d E =-.256669E-08
  in kB      70.19135    70.19135   -24.57357     0.00000     0.00000     0.00000
  largest force 79.3 meV/Å
point 2
DAV:  10    -0.516538817036E+03    0.37671E-06   -0.38490E-06  2256   0.186E-02
   1 F= -.51653882E+03 E0= -.51653882E+03  d E =-.266782E-08
  in kB      79.03386    79.03386    -5.31778     0.00000     0.00000    -0.00000
  largest force 20.0 meV/Å
point 3
DAV:   7    -0.516538852037E+03    0.71246E-06   -0.63184E-06  2500   0.168E-02
   1 F= -.51653885E+03 E0= -.51653885E+03  d E =-.406141E-08
  in kB      78.54011    78.54011    -6.17578     0.00000     0.00000     0.00000
  largest force 12.9 meV/Å
point 4
DAV:   6    -0.516538833839E+03    0.31749E-07   -0.15248E-06  1584   0.134E-02
   1 F= -.51653883E+03 E0= -.51653883E+03  d E =-.371296E-08
  in kB      78.45163    78.45163    -6.35510     0.00000    -0.00000    -0.00000
  largest force 4.0 meV/Å
```

The last point's cell, positions and forces are:

```
  volume of cell :      252.68
      direct lattice vectors                 reciprocal lattice vectors
     4.547317515  0.000000029  0.000000000     0.219909868  0.126965024 -0.000000000
    -2.273658782  3.938092473  0.000000000    -0.000000002  0.253930044  0.000000000
     0.000000000  0.000000000 14.110157465     0.000000000 -0.000000000  0.070870931

 POSITION                                       TOTAL-FORCE (eV/Angst)
 -----------------------------------------------------------------------------------
      0.74368      1.28809      1.22589         0.001048      0.001815      0.001238
     -1.57019      2.71966     10.37328         0.000291     -0.000504      0.002533
      3.12933      0.00000      5.81275         0.000748      0.000000     -0.001075
      1.56467      2.71008      8.29740         0.000374      0.000647      0.001075
      1.57019      2.71966      3.73688        -0.000291     -0.000504     -0.002533
      1.52998      2.65001     12.88427        -0.001048     -0.001815     -0.001238
      0.70347      1.21844     10.37328         0.000291      0.000504      0.002533
      0.70899      1.22801      5.81275        -0.000374     -0.000647     -0.001075
      1.48735      0.00000     12.88427         0.002096      0.000000     -0.001238
      1.41798      0.00000      8.29740        -0.000748     -0.000000      0.001075
      1.40693      0.00000      3.73688         0.000582      0.000000     -0.002533
     -1.56467      2.71008      5.81275        -0.000374      0.000647     -0.001075
     -1.52998      2.65001      1.22589         0.001048     -0.001815      0.001238
      3.14039      0.00000     10.37328        -0.000582     -0.000000      0.002533
      3.05997      0.00000      1.22589        -0.002096     -0.000000      0.001238
     -0.70899      1.22801      8.29740         0.000374     -0.000647      0.001075
     -0.74368      1.28809     12.88427        -0.001048      0.001815     -0.001238
     -0.70347      1.21844      3.73688        -0.000291      0.000504     -0.002533
      0.00000      0.00000      4.77776        -0.000000     -0.000000      0.004035
      0.00000      0.00000      9.33240        -0.000000     -0.000000     -0.004035
      0.00000      0.00000      0.00000        -0.000000     -0.000000     -0.000000
      2.27366      1.31270      7.05508        -0.000000     -0.000000     -0.000000
      2.27366      1.31270     11.61334        -0.000000     -0.000000     -0.001858
      2.27366      1.31270      2.49682         0.000000     -0.000000      0.001858
     -0.00000      2.62539     11.61334        -0.000000      0.000000     -0.001858
     -0.00000      2.62539      7.05508        -0.000000     -0.000000     -0.000000
     -0.00000      2.62539      2.49682         0.000000      0.000000      0.001858
 -----------------------------------------------------------------------------------
    total drift:                                0.000000     -0.000000     -0.000000
```

The levels, in eV, are:

```
on the mesh  k = 0.0000 0.0000 0.5000  highest filled 9.5097  lowest empty 9.7215
at an edge   k = 0.0000 0.0000 0.5000  highest filled 9.5098  lowest empty 9.7216
```

The gap is 9.7215 − 9.5098 = 0.2117 eV.

At a misfit of +1.5% the points were:

```
point 1
DAV:  37    -0.516550136170E+03    0.12961E-05   -0.57576E-06  2850   0.229E-02
   1 F= -.51655014E+03 E0= -.51655014E+03  d E =-.176691E-06
  in kB     -75.27227   -75.27227     6.08812    -0.00000     0.00000    -0.00000
  largest force 40.8 meV/Å
point 2
DAV:  10    -0.516553352002E+03    0.98041E-06   -0.66321E-07  1760   0.840E-03
   1 F= -.51655335E+03 E0= -.51655335E+03  d E =-.304443E-06
  in kB     -81.38204   -81.38204    -6.39349    -0.00000     0.00000     0.00000
  largest force 22.9 meV/Å
point 3
DAV:   5    -0.516553265505E+03   -0.83519E-06   -0.69815E-06  3034   0.232E-02
   1 F= -.51655327E+03 E0= -.51655327E+03  d E =-.215462E-06
  in kB     -81.20369   -81.20369    -6.23466    -0.00000     0.00000     0.00000
  largest force 10.8 meV/Å
point 4
DAV:   5    -0.516553187724E+03   -0.10893E-05   -0.19132E-06  1780   0.186E-02
   1 F= -.51655319E+03 E0= -.51655319E+03  d E =-.233408E-06
  in kB     -81.24408   -81.24408    -6.20297    -0.00000     0.00000    -0.00000
  largest force 3.8 meV/Å
```

The last point's cell, positions and forces are:

```
  volume of cell :      261.02
      direct lattice vectors                 reciprocal lattice vectors
     4.685814503  0.000000029  0.000000000     0.213410069  0.123212363 -0.000000000
    -2.342907277  4.058034383  0.000000000    -0.000000002  0.246424722  0.000000000
     0.000000000  0.000000000 13.726848317     0.000000000 -0.000000000  0.072849934

 POSITION                                       TOTAL-FORCE (eV/Angst)
 -----------------------------------------------------------------------------------
      0.76683      1.32818      1.18848         0.000566      0.000980     -0.001364
     -1.62533      2.81516     10.10804         0.000474     -0.000822     -0.003671
      3.23457      0.00000      5.66074         0.000146      0.000000      0.001036
      1.61728      2.80122      8.06611         0.000073      0.000127     -0.001036
      1.62533      2.81516      3.61880        -0.000474     -0.000822      0.003671
      1.57608      2.72985     12.53837        -0.000566     -0.000980      0.001364
      0.71757      1.24287     10.10804         0.000474      0.000822     -0.003671
      0.72562      1.25682      5.66074        -0.000073     -0.000127      0.001036
      1.53365      0.00000     12.53837         0.001131      0.000000      0.001364
      1.45125      0.00000      8.06611        -0.000146     -0.000000     -0.001036
      1.43515      0.00000      3.61880         0.000949      0.000000      0.003671
     -1.61728      2.80122      5.66074        -0.000073      0.000127      0.001036
     -1.57608      2.72985      1.18848         0.000566     -0.000980     -0.001364
      3.25067      0.00000     10.10804        -0.000949     -0.000000     -0.003671
      3.15216      0.00000      1.18848        -0.001131     -0.000000     -0.001364
     -0.72562      1.25682      8.06611         0.000073     -0.000127     -0.001036
     -0.76683      1.32818     12.53837        -0.000566      0.000980      0.001364
     -0.71757      1.24287      3.61880        -0.000474      0.000822      0.003671
      0.00000      0.00000      4.64410        -0.000000      0.000000     -0.001125
      0.00000      0.00000      9.08275        -0.000000      0.000000      0.001125
      0.00000      0.00000      0.00000        -0.000000      0.000000     -0.000000
      2.34291      1.35268      6.86342        -0.000000     -0.000000     -0.000000
      2.34291      1.35268     11.30231        -0.000000      0.000000     -0.000650
      2.34291      1.35268      2.42454         0.000000      0.000000      0.000650
     -0.00000      2.70536     11.30231        -0.000000     -0.000000     -0.000650
     -0.00000      2.70536      6.86342        -0.000000      0.000000     -0.000000
     -0.00000      2.70536      2.42454        -0.000000      0.000000      0.000650
 -----------------------------------------------------------------------------------
    total drift:                                0.000000      0.000000     -0.000000
```

The levels, in eV, are:

```
on the mesh  k = 0.0000 0.0000 0.5000  highest filled 9.2428  lowest empty 9.4158
at an edge   k = 0.0000 0.0000 0.5000  highest filled 9.2426  lowest empty 9.4166
```

The gap is 9.4158 − 9.2428 = 0.1730 eV.

At a misfit of +3.0% the points were:

```
point 1
DAV:  17    -0.516015013529E+03    0.12648E-05   -0.13029E-06  1826   0.147E-02
   1 F= -.51601501E+03 E0= -.51601501E+03  d E =-.187993E-06
  in kB    -134.43279  -134.43279    19.36339     0.00000     0.00000    -0.00000
  largest force 100.8 meV/Å
point 2
DAV:  11    -0.516027747276E+03    0.61869E-06   -0.97755E-07  1704   0.970E-03
   1 F= -.51602775E+03 E0= -.51602775E+03  d E =-.101347E-05
  in kB    -148.82301  -148.82301    -8.28951     0.00000     0.00000    -0.00000
  largest force 72.3 meV/Å
point 3
DAV:   8    -0.516028046728E+03    0.73781E-06   -0.14290E-06  1760   0.134E-02
   1 F= -.51602805E+03 E0= -.51602805E+03  d E =-.373062E-06
  in kB    -147.75546  -147.75546    -6.38248     0.00000     0.00000     0.00000
  largest force 35.1 meV/Å
point 4
DAV:   5    -0.516028151762E+03   -0.38059E-06   -0.12129E-06  1828   0.130E-02
   1 F= -.51602815E+03 E0= -.51602815E+03  d E =-.505236E-06
  in kB    -147.44426  -147.44426    -5.90630     0.00000     0.00000    -0.00000
  largest force 3.3 meV/Å
```

The last point's cell, positions and forces are:

```
  volume of cell :      264.94
      direct lattice vectors                 reciprocal lattice vectors
     4.755063026 -0.000000000  0.000000000     0.210302155  0.121418006 -0.000000000
    -2.377531513  4.118005377  0.000000000     0.000000000  0.242836011 -0.000000000
     0.000000000  0.000000000 13.530377435    -0.000000000 -0.000000000  0.073907768

 POSITION                                       TOTAL-FORCE (eV/Angst)
 -----------------------------------------------------------------------------------
      0.77899      1.34925      1.16880         0.000316      0.000547     -0.000229
     -1.65264      2.86245      9.97242         0.000613     -0.001062     -0.000762
      3.28624     -0.00000      5.58232        -0.002523      0.000000     -0.002145
      1.64312      2.84597      7.94806        -0.001262     -0.002185      0.002145
      1.65264      2.86245      3.55796        -0.000613     -0.001062      0.000762
      1.59854      2.76875     12.36158        -0.000316     -0.000547      0.000229
      0.72489      1.25555      9.97242         0.000613      0.001062     -0.000762
      0.73441      1.27204      5.58232         0.001262      0.002185     -0.002145
      1.55798     -0.00000     12.36158         0.000632     -0.000000      0.000229
      1.46882     -0.00000      7.94806         0.002523     -0.000000      0.002145
      1.44979     -0.00000      3.55796         0.001227     -0.000000      0.000762
     -1.64312      2.84597      5.58232         0.001262     -0.002185     -0.002145
     -1.59854      2.76875      1.16880         0.000316     -0.000547     -0.000229
      3.30528     -0.00000      9.97242        -0.001227      0.000000     -0.000762
      3.19708     -0.00000      1.16880        -0.000632      0.000000     -0.000229
     -0.73441      1.27204      7.94806        -0.001262      0.002185      0.002145
     -0.77899      1.34925     12.36158        -0.000316      0.000547      0.000229
     -0.72489      1.25555      3.55796        -0.000613      0.001062      0.000762
      0.00000      0.00000      4.57492        -0.000000      0.000000      0.000193
      0.00000      0.00000      8.95546        -0.000000      0.000000     -0.000193
      0.00000      0.00000      0.00000        -0.000000      0.000000      0.000000
      2.37753      1.37267      6.76519        -0.000000      0.000000      0.000000
      2.37753      1.37267     11.14307        -0.000000      0.000000     -0.001008
      2.37753      1.37267      2.38731        -0.000000      0.000000      0.001008
      0.00000      2.74534     11.14307         0.000000     -0.000000     -0.001008
      0.00000      2.74534      6.76519         0.000000     -0.000000      0.000000
      0.00000      2.74534      2.38731         0.000000     -0.000000      0.001008
 -----------------------------------------------------------------------------------
    total drift:                                0.000000     -0.000000     -0.000000
```

The levels, in eV, are:

```
on the mesh  k = 0.0000 0.0000 0.5000  highest filled 9.1084  lowest empty 9.2731
at an edge   k = 0.0000 0.0000 0.5000  highest filled 9.1083  lowest empty 9.2725
```

The gap is 9.2725 − 9.1084 = 0.1641 eV.

The stress that the unstrained cell keeps does work on any strain, which would favour one sign. So the strain energy is the energy less V₀ σ₀:ε, where ε is the whole strain of the relaxed cell. Together, the points are:

| misfit (%) | energy (meV/atom) | strain energy (meV/atom) | from the elastic tensor (meV/atom) | mean tension in the plane (GPa) | strain along the normal (%) | space group | gap (eV) |
| --- | --- | --- | --- | --- | --- | --- | --- |
| -3.0 | 30.80 | 30.83 | 28.41 | -18.115 | 2.69 | P-31m | 0.248 |
| -1.5 | 7.36 | 7.38 | 7.10 | -8.482 | 1.37 | P-31m | 0.212 |
| 0.0 | 0.00 | 0.00 | 0.00 | 0.000 | 0.00 | P-31m | 0.188 |
| 1.5 | 6.83 | 6.82 | 7.10 | 7.508 | -1.39 | P-31m | 0.173 |
| 3.0 | 26.28 | 26.25 | 28.41 | 14.137 | -2.80 | P-31m | 0.164 |

The elastic tensor gives this plane a biaxial modulus M of 531.5 GPa, an energy of M e² per volume, and a strain along the normal of -0.92 e. The strain energies depart from that as the response stops being linear.

A strain can split a band edge or change which band it is, so the gap's slope is given for each side, from the unstrained point and the nearest other. For each 1% by which the misfit rises it is -16 ± 4 meV when squeezed and -10 ± 2 meV when stretched. The error bar is the change when the further point is used instead.

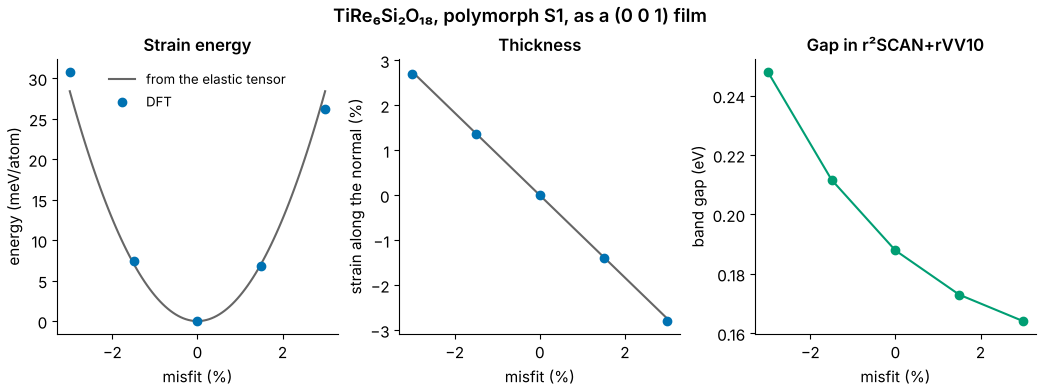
The strain energy of polymorph S1 when its (0 0 1) plane is stretched or squeezed equally in all directions (left), and its strain along the normal (middle) and its gap in DFT (right). The grey lines are what the elastic tensor predicts.

### How far to trust it

The error bars are those of the fits, and leave out the functional's error and the effect of temperature. These runs follow this polymorph alone, in its own cell and symmetry, so they would miss most transitions. These gaps are those of r²SCAN+rVV10, which are usually too small, so their changes mean more than their sizes.
